# Isotope shifts of the vibrations: NaLi6Cr8CuO28, polymorph S64

The nominal charges in NaLi6Cr8CuO28 are Na +1, Li +1, Cr +6, Cu +1 and O -2.

The modes are from r²SCAN+rVV10, in our DFT code.

Changing an isotope changes the masses and leaves the force constants alone, so the shifts show which atoms each line belongs to. The dynamical matrix was built again from the force constants that were calculated for the vibrations at Γ, with each of the elements below in turn given another mass, and modes were paired by the overlap of their eigenvectors. A star marks a pair whose squared overlap is under 0.7, where the new mass mixes neighbouring modes and the shift means little. The masses are physical constants.

| Element | Usual mass (amu) | Substituted mass (amu) |
| --- | --- | --- |
| Li | 6.940 | 6.015 |
| O | 15.999 | 17.999 |
| Cr | 51.996 | 53.939 |
| Cu | 63.546 | 64.928 |

| cm⁻¹ | Symmetry | Li's share (%), and shift with ⁶Li (cm⁻¹) | O's share (%), and shift with ¹⁸O (cm⁻¹) | Cr's share (%), and shift with ⁵⁴Cr (cm⁻¹) | Cu's share (%), and shift with ⁶⁵Cu (cm⁻¹) |
| --- | --- | --- | --- | --- | --- |
| 40.6 | A | 1, 0.03 | 58, -1.42 | 31, -0.23 | 0, 0.00 |
| 42.9 | A | 2, 0.04 | 63, -1.59 | 31, -0.24 | 1, -0.01 |
| 53.6 | A | 2, 0.05 | 61, -1.96 | 32, -0.32 | 6, -0.03 |
| 55.9 | A | 1, 0.04 | 67, -2.21 | 28, -0.29 | 1, -0.01 |
| 58.2 | A | 1, 0.04 | 74, -2.51 | 20, -0.22 | 3, -0.02 |
| 60.9 | A | 1, 0.05 | 64, -2.29 | 30, -0.34 | 3, -0.02 |
| 63.4 | A | 2, 0.08 | 54, -2.05 | 38, -0.45 | 5, -0.03 |
| 66.4 | A | 1, 0.02 | 70, -2.75 | 28, -0.34 | 2, -0.01 |
| 67.4 | A | 2, 0.09 | 68, -2.64 | 26, -0.32 | 2, -0.01 |
| 77.1 | A | 1, 0.07 | 74, -3.33 | 22, -0.31 | 1, -0.01 |
| 82.7 | A | 1, 0.07 | 84, -4.06 | 12, -0.19 | 2, -0.02 |
| 89.4 | A | 1, 0.06 | 83, -4.34 | 11, -0.18 | 2, -0.02 |
| 97.7 | A | 1, 0.09 | 56, -3.30 | 31, -0.57 | 10, -0.11 |
| 101.2 | A | 1, 0.09 | 69, -4.11 | 24, -0.46 | 4, -0.05 |
| 108.1 | A | 2, 0.12 | 52, -3.78 | 20, -0.39 | 22, -0.27 |
| 109.9 | A | 1, 0.11 | 71, -4.31 | 17, -0.35 | 7, -0.08 |
| 115.0 | A | 1, 0.06 | 68, -4.75 | 19, -0.42 | 12, -0.15 |
| 115.4 | A | 1, 0.10 | 57, -3.89 | 27, -0.57 | 13, -0.16 |
| 118.9 | A | 2, 0.14 | 69, -4.66 | 12, -0.28 | 14, -0.18 |
| 125.5 | A | 2, 0.14 | 63, -4.62 | 20, -0.47 | 15, -0.20 |
| 128.1 | A | 2, 0.18 | 65, -4.86 | 28, -0.67 | 2, -0.03 |
| 131.9 | A | 1, 0.12 | 52, -4.28 | 20, -0.49 | 3, -0.04 |
| 134.9 | A | 2, 0.16 | 71, -5.47 | 20, -0.53 | 4, -0.06 |
| 136.1 | A | 3, 0.23 | 56, -4.45 | 20, -0.46 | 11, -0.15 |
| 141.4 | A | 3, 0.28 | 64, -5.28 | 20, -0.53 | 7, -0.10 |
| 141.9 | A | 2, 0.20 | 62, -5.21 | 19, -0.50 | 7, -0.11 |
| 143.8 | A | 2, 0.21 | 60, -4.95 | 30, -0.78 | 1, -0.02 |
| 151.2 | A | 3, 0.31 | 62, -5.53 | 25, -0.72 | 7, -0.11 |
| 154.8 | A | 1, 0.15 | 74, -6.66 | 16, -0.47 | 3, -0.04 |
| 159.2 | A | 3, 0.29 | 70, -6.39 | 19, -0.54 | 5, -0.09 |
| 160.7 | A | 4, 0.45 | 73, -6.78 | 20, -0.59 | 2, -0.03 |
| 176.4 | A | 5, 0.51 | 62, -6.48 | 22, -0.73 | 10, -0.19 |
| 178.2 | A | 4, 0.46 | 66, -7.11 | 20, -0.63 | 4, -0.07 |
| 179.8 | A | 5, 0.54 | 69, -6.84 | 11, -0.35 | 6, -0.11 |
| 200.0 | A | 5, 0.57 | 53, -6.26 | 29, -1.05 | 4, -0.08 |
| 214.0 | A | 15, 1.73 | 57, -7.33 | 18, -0.72 | 8, -0.19 |
| 219.0 | A | 19, 2.54 | 53, -7.05 | 16, -0.66 | 8, -0.19 |
| 222.5 | A | 14, 1.80 | 51, -6.76 | 15, -0.61 | 7, -0.17 |
| 228.8 | A | 5, 0.59 | 77, -10.30 | 16, -0.66 | 1, -0.03 |
| 233.2 | A | 22, 1.50 | 66, -9.94 | 9, -0.38 | 3, -0.07 |
| 236.5 | A | 22, 2.01* | 62, -8.98* | 14, -0.61 | 1, -0.02 |
| 238.8 | A | 14, 3.17* | 69, -9.20* | 14, -0.59 | 3, -0.09 |
| 244.2 | A | 5, 0.60 | 68, -10.07 | 18, -0.79 | 3, -0.11 |
| 245.2 | A | 31, 9.47* | 44, -4.40* | 9, -0.44 | 14, -0.34 |
| 248.3 | A | 17, 1.01 | 61, -9.78* | 12, -0.52 | 1, -0.02 |
| 258.2 | A | 25, 3.85 | 59, -9.20 | 15, -0.74 | 0, -0.01 |
| 259.7 | A | 27, 4.90 | 56, -8.76 | 6, -0.29 | 6, -0.17 |
| 267.0 | A | 40, 4.60 | 53, -9.05 | 5, -0.26 | 0, -0.01 |
| 275.7 | A | 40, 13.35* | 41, -5.50* | 6, -0.30 | 3, -0.09 |
| 279.2 | A | 21, 2.73 | 58, -10.45* | 12, -0.63 | 1, -0.02 |
| 281.0 | A | 28, 2.30 | 50, -8.39* | 10, -0.53 | 3, -0.09 |
| 284.6 | A | 45, 7.42* | 32, -5.90 | 10, -0.53 | 1, -0.03 |
| 289.5 | A | 43, 12.30* | 43, -5.33 | 9, -0.48 | 2, -0.05 |
| 299.1 | A | 62, 8.08* | 27, -5.63 | 5, -0.30 | 0, -0.01 |
| 304.4 | A | 51, 15.16* | 27, -4.28 | 5, -0.27 | 1, -0.03 |
| 307.9 | A | 67, 15.65 | 27, -4.47 | 6, -0.33 | 1, -0.02 |
| 314.2 | A | 53, 15.79* | 28, -4.75 | 7, -0.39 | 1, -0.04 |
| 324.9 | A | 37, 3.60* | 58, -14.48* | 4, -0.28 | 0, -0.01 |
| 330.8 | A | 44, 14.68* | 47, -7.98* | 8, -0.49 | 1, -0.02 |
| 335.0 | A | 13, 1.81* | 80, -16.19* | 7, -0.45 | 0, 0.00 |
| 335.6 | A | 6, 0.62 | 86, -17.80* | 7, -0.44 | 0, 0.00 |
| 339.7 | A | 25, 8.15* | 62, -10.63* | 12, -0.77 | 1, -0.02 |
| 341.3 | A | 25, -0.35* | 67, -15.26* | 8, -0.49 | 0, 0.00 |
| 341.9 | A | 25, 8.36* | 61, -10.93* | 10, -0.63 | 0, -0.01 |
| 346.6 | A | 33, 6.91 | 58, -11.60* | 9, -0.58 | 0, 0.00 |
| 351.8 | A | 35, 7.40 | 56, -12.20 | 8, -0.53 | 0, 0.00 |
| 354.1 | A | 41, 8.77* | 51, -10.67 | 8, -0.50 | 0, 0.00 |
| 360.5 | A | 30, 4.63* | 55, -13.90* | 13, -0.89 | 0, -0.01 |
| 363.3 | A | 23, 6.88* | 67, -12.28* | 8, -0.62 | 0, -0.01 |
| 364.3 | A | 27, 4.73* | 61, -14.51* | 12, -0.75 | 0, 0.00 |
| 368.3 | A | 27, 6.37* | 64, -15.23* | 9, -0.59 | 0, -0.01 |
| 371.1 | A | 9, 0.66* | 78, -15.58* | 13, -0.84 | 0, -0.01 |
| 374.6 | A | 18, 5.74* | 67, -14.53 | 15, -1.04 | 0, 0.00 |
| 376.2 | A | 39, 7.43* | 53, -12.69* | 7, -0.52 | 0, 0.00 |
| 378.6 | A | 11, 2.93 | 76, -16.60 | 12, -0.80 | 0, -0.01 |
| 382.2 | A | 27, 5.30* | 64, -15.35* | 8, -0.60 | 0, -0.02 |
| 383.0 | A | 41, 5.02* | 50, -15.18* | 9, -0.63 | 0, 0.00 |
| 385.3 | A | 18, 7.36* | 69, -14.17* | 13, -0.91 | 0, 0.00 |
| 386.3 | A | 19, 5.62* | 71, -14.57* | 9, -0.65 | 0, 0.00 |
| 388.7 | A | 32, 6.69* | 56, -13.92* | 10, -0.72 | 0, -0.01 |
| 389.1 | A | 19, 9.96* | 68, -12.75* | 12, -0.85 | 0, 0.00 |
| 392.8 | A | 17, 5.00* | 69, -14.69* | 14, -1.02 | 0, -0.01 |
| 397.6 | A | 16, 6.39* | 71, -14.65* | 12, -0.87 | 0, -0.02 |
| 398.2 | A | 13, 6.71* | 74, -16.39* | 13, -0.91 | 0, -0.01 |
| 400.3 | A | 23, 11.02* | 68, -14.84* | 8, -0.54 | 0, -0.01 |
| 402.4 | A | 25, 11.67* | 62, -13.81* | 13, -0.94 | 0, 0.00 |
| 406.0 | A | 13, 1.89* | 75, -15.87* | 10, -0.75 | 1, -0.03 |
| 408.0 | A | 33, 11.05* | 57, -12.84 | 9, -0.65 | 0, -0.01 |
| 414.7 | A | 25, 7.60* | 62, -15.00 | 12, -0.90 | 1, -0.03 |
| 417.6 | A | 26, 7.49* | 63, -15.52 | 9, -0.68 | 1, -0.04 |
| 422.1 | A | 33, 5.82* | 60, -16.95* | 6, -0.48 | 0, -0.01 |
| 425.6 | A | 28, 9.18* | 62, -14.53* | 8, -0.62 | 0, -0.02 |
| 427.9 | A | 14, 12.53* | 75, -14.30* | 9, -0.73 | 1, -0.04 |
| 434.2 | A | 24, 12.47* | 66, -14.38 | 7, -0.55 | 0, -0.01 |
| 436.5 | A | 39, 16.82* | 53, -11.20* | 7, -0.58 | 0, -0.01 |
| 439.2 | A | 37, 17.46* | 57, -11.33* | 5, -0.40 | 1, -0.04 |
| 448.1 | A | 46, 18.54 | 48, -10.54 | 6, -0.45 | 0, -0.01 |
| 531.3 | A | 2, 1.25 | 41, -12.38 | 56, -5.44 | 0, 0.00 |
| 546.5 | A | 2, 1.05 | 44, -13.86 | 53, -5.29 | 0, 0.00 |
| 561.2 | A | 1, 0.53 | 50, -15.99 | 49, -4.99 | 0, 0.00 |
| 573.2 | A | 2, 0.87 | 55, -17.72 | 44, -4.52 | 0, 0.00 |
| 780.7 | A | 1, 0.33 | 79, -34.84 | 21, -2.95 | 0, 0.00 |
| 807.2 | A | 1, 0.52 | 78, -35.92 | 21, -3.03 | 0, 0.00 |
| 827.4 | A | 1, 0.75 | 78, -36.63 | 21, -3.12 | 0, 0.00 |
| 836.1 | A | 1, 0.59 | 78, -36.91 | 21, -3.21 | 0, 0.00 |
| 880.1 | A | 0, 0.16 | 80, -40.71 | 20, -3.19 | 0, 0.00 |
| 898.5 | A | 0, 0.17 | 79, -41.19 | 21, -3.51 | 0, 0.00 |
| 923.1 | A | 0, 0.18 | 86, -46.75 | 13, -2.39 | 0, 0.00 |
| 924.8 | A | 0, 0.09 | 89, -47.58 | 11, -1.96 | 0, 0.00 |
| 937.0 | A | 0, 0.09 | 80, -44.42 | 19, -3.52 | 0, 0.00 |
| 939.0 | A | 0, 0.08 | 79, -39.80 | 21, -3.24 | 0, 0.00 |
| 946.9 | A | 0, 0.23 | 78, -43.64 | 21, -3.77 | 0, 0.00 |
| 951.9 | A | 0, 0.15 | 72, -38.73 | 28, -4.80 | 0, 0.00 |
| 959.9 | A | 0, 0.12 | 78, -44.11 | 22, -3.87 | 0, 0.00 |
| 964.7 | A | 0, 0.16 | 77, -43.82* | 23, -4.26 | 0, 0.00 |
| 967.0 | A | 0, 0.20 | 72, -38.20 | 28, -4.58 | 0, 0.00 |
| 972.7 | A | 0, 0.11 | 82, -43.20* | 18, -2.96 | 0, 0.00 |
| 975.4 | A | 0, 0.23 | 74, -39.57* | 25, -4.42 | 0, 0.00 |
| 980.0 | A | 0, 0.07 | 84, -46.41* | 16, -2.80 | 0, 0.00 |
| 987.7 | A | 0, 0.14 | 70, -39.34* | 29, -5.19 | 0, 0.00 |
| 990.4 | A | 0, 0.18 | 75, -41.09* | 25, -4.33 | 0, 0.00 |
| 995.7 | A | 0, 0.11 | 73, -40.43 | 27, -4.64 | 0, 0.00 |
| 1001.7 | A | 0, 0.15 | 72, -40.52 | 28, -4.95 | 0, 0.00 |
| 1006.4 | A | 0, 0.18 | 71, -40.09 | 29, -5.20 | 0, 0.00 |
| 1008.3 | A | 0, 0.07 | 71, -40.20 | 29, -5.16 | 0, 0.00 |
| 1014.6 | A | 0, 0.10 | 71, -40.17 | 29, -5.32 | 0, 0.00 |
| 1034.9 | A | 0, 0.10 | 71, -41.10 | 29, -5.44 | 0, 0.00 |
| 1045.4 | A | 0, 0.07 | 69, -40.67 | 31, -5.84 | 0, 0.00 |
| 1050.1 | A | 0, 0.03 | 70, -41.29 | 30, -5.72 | 0, 0.00 |

For a small change of mass, or a mode that the element dominates, and unless the mode mixes with a near one of its own symmetry, a shift is close to ω[√(1 − s(1 − m/m′)) − 1], where m and m′ are the two masses and s is the element's share of the kinetic energy. That is exact for a diatomic molecule, and for any mode to first order in the change of mass. For the mode at 925 cm⁻¹ (A) with ¹⁸O that is 924.8 × [√(1 − 0.887 × 0.1111) − 1] = -46.75 cm⁻¹, against -47.58 from the whole matrix. The shifts are harmonic, and leave out the change of volume and the disorder of a mixture of isotopes.

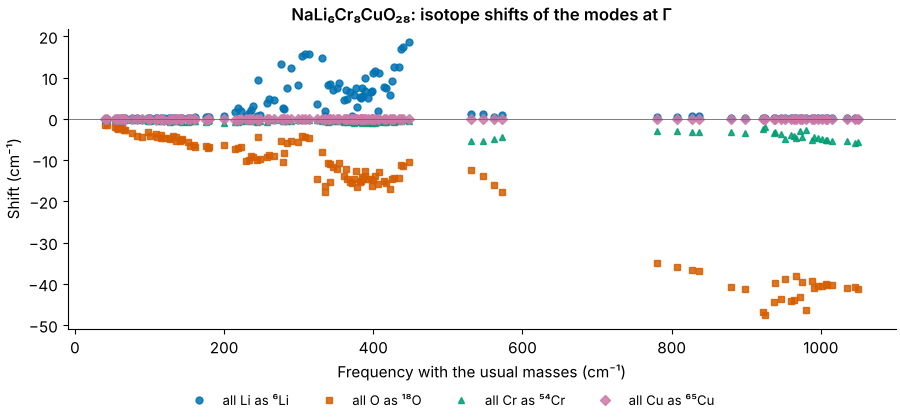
How far each real mode at Γ of polymorph S64 of NaLi6Cr8CuO28 moves when all atoms of one element are given another isotope's mass.
